# Electron–phonon coupling and superconductivity: K6Rb6Tl6Hg7Au7F32, polymorph F1

The nominal charges in K6Rb6Tl6Hg7Au7F32 are K +1, Rb +1, Tl +1, Hg +1, Au +1 and F -1.

## Electron–phonon coupling and superconductivity of K6Rb6Tl6Hg7Au7F32 in polymorph F1

Structure: F1-27 (P1), 64 atoms, which stands for 94% of the polymorph's weight at 300 K; these results are for that ordering alone

Phonons scatter a metal's electrons between states at the Fermi level, and the strength λ of that scattering sets their extra mass and whether they pair. It is λ = N Σ ⟨|∂H/∂q|²⟩/ω², summed over the modes of a supercell, where N is its density of states for one spin, q is a mode's mass-weighted amplitude, and the mean is over pairs of states at the Fermi level.

The modes are sorted by frequency into groups. A group's modes are displaced together, each by A/ω with a random sign, so that the mean square change ΔH of the Hamiltonian is A² times the group's sum, apart from cross terms that average out over patterns of signs. A is set so that no atom moves by more than 0.04 Å. VASP calculates each arrangement forward and reversed. Its Hamiltonian is rebuilt among the states at rest within 2 eV of the Fermi level, from its levels and the overlaps of the smooth orbitals, and ΔH is half the difference of the two.

Gaussians stand for the Fermi surface, and their width is their standard deviation. S is the weighted sum of |ΔH|² over pairs of different states, and P their weight. Pairs that lie too close in wave vector for the supercell to tell apart have the rest of the weight, n² − P, where n is the mesh's own density of states. They take D, the variance of the states' own shifts. So the mean square is [S + (n² − P) D]/n², or S/P where P exceeds n².

The modes are those of the learned potential PET-MAD. The same runs correct their stiffness: r is DFT's restoring work on a group, −Σ F·u over the atoms' forces and displacements, over the potential's, which is A² for each mode. A group's coupling is then λ = N × mean square/(A² r), and its frequency is the potential's times √r.

### The density of states

The electron density of the primitive cell of 64 atoms was converged on a mesh of 4×3×2, in r²SCAN+rVV10:

```
ENCUT = 500
EDIFF = 1.92e-05
NBANDS = 406
ISMEAR = 0
SIGMA = 0.15
METAGGA = R2SCAN
LUSE_VDW = True
BPARAM = 11.95
CPARAM = 0.0093
ISYM = -1
```

```
       N       E                     dE             d eps       ncg     rms          rms(c)
DAV:   1     0.152978407638E+05    0.15298E+05   -0.33047E+05 10980   0.201E+03
DAV:   2     0.215612806054E+04   -0.13142E+05   -0.12655E+05 10365   0.100E+03
DAV:   3    -0.113314269418E+04   -0.32893E+04   -0.30911E+04 17865   0.553E+02
DAV:   4    -0.170119512687E+04   -0.56805E+03   -0.54260E+03 19065   0.284E+02
DAV:   5    -0.177175183614E+04   -0.70557E+02   -0.67175E+02 19740   0.897E+01
DAV:   6    -0.178295124324E+04   -0.11199E+02   -0.10630E+02 19245   0.302E+01    0.579E+02
DAV:   7    -0.140701917814E+04    0.37593E+03   -0.20867E+02 17115   0.641E+01    0.171E+02
DAV:   8    -0.138716685578E+04    0.19852E+02   -0.62149E+01 19305   0.236E+01    0.792E+01
DAV:   9    -0.137421234117E+04    0.12955E+02   -0.27344E+01 19755   0.194E+01    0.523E+01
DAV:  10    -0.136623277931E+04    0.79796E+01   -0.13780E+01 19560   0.199E+01    0.515E+01
DAV:  11    -0.136319195978E+04    0.30408E+01   -0.88043E+00 19605   0.156E+01    0.506E+01
DAV:  12    -0.136262150742E+04    0.57045E+00   -0.57119E+00 18555   0.186E+01    0.303E+01
DAV:  13    -0.136471495220E+04   -0.20934E+01   -0.58148E+00 18810   0.151E+01    0.231E+01
DAV:  14    -0.136410778172E+04    0.60717E+00   -0.22847E+00 16710   0.854E+00    0.420E+01
DAV:  15    -0.136277349847E+04    0.13343E+01   -0.19314E+00 18795   0.138E+01    0.272E+01
DAV:  16    -0.136288972224E+04   -0.11622E+00   -0.18949E+00 19260   0.690E+00    0.146E+01
DAV:  17    -0.136276924474E+04    0.12048E+00   -0.61279E-01 18930   0.828E+00    0.144E+01
DAV:  18    -0.136269522788E+04    0.74017E-01   -0.39293E-01 19140   0.351E+00    0.548E+00
DAV:  19    -0.136265038739E+04    0.44840E-01   -0.11788E-01 19425   0.284E+00    0.325E+00
DAV:  20    -0.136263743292E+04    0.12954E-01   -0.91669E-02 19800   0.162E+00    0.213E+00
DAV:  21    -0.136262453468E+04    0.12898E-01   -0.23240E-02 19830   0.121E+00    0.220E+00
DAV:  22    -0.136262130421E+04    0.32305E-02   -0.25355E-02 18555   0.128E+00    0.187E+00
DAV:  23    -0.136262198908E+04   -0.68487E-03   -0.10300E-02 18645   0.526E-01    0.118E+00
DAV:  24    -0.136262107972E+04    0.90936E-03   -0.15874E-03 19770   0.441E-01    0.620E-01
DAV:  25    -0.136262058314E+04    0.49658E-03   -0.34074E-03 18720   0.295E-01    0.138E+00
DAV:  26    -0.136261944541E+04    0.11377E-02   -0.15856E-03 19605   0.420E-01    0.122E+00
DAV:  27    -0.136261920033E+04    0.24507E-03   -0.17171E-03 19305   0.248E-01    0.961E-01
DAV:  28    -0.136261906380E+04    0.13654E-03   -0.54299E-04 17820   0.193E-01    0.929E-01
DAV:  29    -0.136261888597E+04    0.17783E-03   -0.62726E-04 17700   0.260E-01    0.624E-01
DAV:  30    -0.136261895108E+04   -0.65113E-04   -0.76719E-04 18195   0.106E-01    0.333E-01
DAV:  31    -0.136261891518E+04    0.35902E-04   -0.77449E-05 10920   0.575E-02    0.314E-01
DAV:  32    -0.136261890102E+04    0.14151E-04   -0.15208E-04 13455   0.685E-02
   1 F= -.13626189E+04 E0= -.13626047E+04  d E =-.283634E-01
 E-fermi :   1.8745
```

With that density and the kinetic-energy density held, the levels were found again on a mesh of 7×5×3, where the electrons fill them to 1.8490 eV. That mesh gives:

| Gaussians' width (eV) | States per eV, spin and cell at the Fermi level |
| --- | --- |
| 0.05 | 1.0250 |
| 0.1 | 1.6737 |
| 0.15 | 1.6570 |
| 0.2 | 1.5834 |
| 0.3 | 1.5987 |

With Gaussians of 0.1 eV, from −1 to +1 eV about the Fermi level in steps of 0.05 eV, it is:

```
2.186 1.789 1.857 2.329 3.005 3.659 4.068 4.095 3.817 3.488 3.270 3.065 2.688 2.149 1.689 1.550 1.740 2.026 2.131 1.966 1.674 1.455 1.358 1.257 1.048 0.784 0.603 0.566 0.616 0.667 0.706 0.788 0.957 1.182 1.372 1.409 1.224 0.872 0.499 0.236 0.124
```

λ and the Sommerfeld coefficient take the density of states at 0.1 eV, 0.052 per eV and atom, the narrowest width that agrees within a tenth with the 0.058 of the carriers' calculation, which interpolates the bands and smears them as at 300 K. Their difference is taken as its error, which that choice keeps under a tenth.

### The main supercell, of 64 atoms

Its vectors are 6.91, 11.21 and 16.69 Å long. The potential's phonons, in THz, are:

```
0.38 0.50 0.57 0.66 0.68 0.73 0.76 0.84 0.88 0.92 0.97 1.00 1.06 1.13 1.18 1.19
1.24 1.26 1.28 1.31 1.37 1.38 1.41 1.44 1.47 1.50 1.54 1.60 1.64 1.65 1.71 1.73
1.76 1.79 1.81 1.84 1.91 1.93 1.95 2.00 2.03 2.07 2.12 2.15 2.18 2.27 2.31 2.32
2.40 2.42 2.45 2.52 2.56 2.58 2.61 2.61 2.69 2.73 2.76 2.80 2.83 2.85 2.91 2.99
3.00 3.06 3.10 3.13 3.18 3.19 3.24 3.26 3.29 3.32 3.35 3.40 3.41 3.45 3.51 3.54
3.59 3.65 3.67 3.73 3.79 3.83 3.87 3.89 3.92 4.00 4.03 4.08 4.11 4.19 4.22 4.23
4.30 4.35 4.39 4.43 4.46 4.49 4.53 4.57 4.64 4.69 4.71 4.73 4.79 4.83 4.92 4.94
4.96 5.02 5.07 5.14 5.18 5.19 5.23 5.26 5.30 5.35 5.40 5.44 5.51 5.54 5.60 5.70
5.72 5.90 5.92 5.97 6.03 6.10 6.12 6.14 6.19 6.32 6.43 6.46 6.58 6.64 6.68 6.73
6.81 6.94 6.98 7.09 7.11 7.21 7.24 7.30 7.42 7.48 7.65 7.75 7.81 8.09 8.16 8.34
8.56 8.70 8.71 8.76 8.82 9.09 9.23 9.29 9.50 9.62 9.70 9.98 10.08 10.16 10.29 10.49
10.60 10.64 10.90 11.02 11.30 11.34 11.61 11.73 12.10 12.53 12.76 13.07 13.22
```

| Group | Modes | From (THz) | To (THz) | Geometric mean (THz) | Share on K | Share on Rb | Share on Tl | Share on Hg | Share on Au | Share on F |
| --- | --- | --- | --- | --- | --- | --- | --- | --- | --- | --- |
| 1 | 13 | 0.38 | 1.06 | 0.74 | 0.03 | 0.08 | 0.21 | 0.26 | 0.32 | 0.10 |
| 2 | 32 | 1.13 | 2.18 | 1.61 | 0.04 | 0.17 | 0.24 | 0.26 | 0.18 | 0.11 |
| 3 | 46 | 2.27 | 4.03 | 3.09 | 0.16 | 0.21 | 0.08 | 0.12 | 0.13 | 0.31 |
| 4 | 56 | 4.08 | 6.98 | 5.30 | 0.14 | 0.03 | 0.03 | 0.04 | 0.08 | 0.67 |
| 5 | 42 | 7.09 | 13.22 | 9.42 | 0.02 | 0.00 | 0.03 | 0.02 | 0.00 | 0.92 |

At rest, on a 4×3×2 mesh of 12 distinct wave vectors, VASP gave the lines below. Each batch of displaced runs had its own run at rest, so n and P can differ in their last digits from those shown.

```
       N       E                     dE             d eps       ncg     rms          rms(c)
DAV:   1    -0.136307229835E+04   -0.13631E+04   -0.15085E+01 15570   0.177E+01    0.326E+01
DAV:   2    -0.136259387405E+04    0.47842E+00   -0.20223E+00 15720   0.872E+00    0.110E+01
DAV:   3    -0.136262678150E+04   -0.32907E-01   -0.87620E-01 18990   0.306E+00    0.976E+00
DAV:   4    -0.136262277708E+04    0.40044E-02   -0.81136E-02 15765   0.146E+00    0.603E+00
DAV:   5    -0.136262097501E+04    0.18021E-02   -0.56152E-02 18465   0.107E+00    0.162E+00
DAV:   6    -0.136261885308E+04    0.21219E-02   -0.89768E-03 17460   0.553E-01    0.892E-01
DAV:   7    -0.136261911128E+04   -0.25819E-03   -0.37016E-03 18330   0.171E-01    0.103E+00
DAV:   8    -0.136261966918E+04   -0.55790E-03   -0.40864E-03 18645   0.342E-01    0.103E+00
DAV:   9    -0.136261956589E+04    0.10329E-03   -0.13681E-03 19305   0.187E-01    0.185E+00
DAV:  10    -0.136261973952E+04   -0.17363E-03   -0.32581E-04 19230   0.722E-02    0.197E+00
DAV:  11    -0.136261968810E+04    0.51421E-04   -0.72721E-05 13785   0.348E-02    0.202E+00
DAV:  12    -0.136261996811E+04   -0.28001E-03   -0.13872E-04 14610   0.754E-02    0.237E+00
DAV:  13    -0.136261985303E+04    0.11508E-03   -0.40149E-05 12030   0.385E-02    0.230E+00
DAV:  14    -0.136261965059E+04    0.20243E-03   -0.60348E-05 12975   0.433E-02    0.216E+00
DAV:  15    -0.136261900170E+04    0.64889E-03   -0.53760E-03 17700   0.383E-01    0.356E-01
DAV:  16    -0.136261892269E+04    0.79008E-04   -0.13131E-03 15600   0.193E-01    0.102E-01
DAV:  17    -0.136261906946E+04   -0.14676E-03   -0.11348E-03 16800   0.147E-01    0.261E-01
DAV:  18    -0.136261910651E+04   -0.37052E-04   -0.25604E-04 16125   0.564E-02    0.569E-01
DAV:  19    -0.136261896156E+04    0.14495E-03   -0.24306E-04 14520   0.903E-02    0.254E-01
DAV:  20    -0.136261895368E+04    0.78801E-05   -0.71542E-05 13215   0.265E-02    0.215E-01
DAV:  21    -0.136261894056E+04    0.13118E-04   -0.11160E-05  8985   0.161E-02    0.139E-01
DAV:  22    -0.136261892756E+04    0.13004E-04   -0.53263E-05 13020   0.310E-02    0.750E-02
DAV:  23    -0.136261892601E+04    0.15448E-05   -0.65754E-06  7680   0.135E-02
   1 F= -.13626189E+04 E0= -.13626048E+04  d E =-.282975E-01
 E-fermi :   1.8775
```

The root mean square force is 0.015 eV/Å. The levels within 0.45 eV of the Fermi level, measured from it, are:

```
(0.125, −0.333, −0.25): −0.420 0.142
(0.125, −0.333, 0.25): −0.420 0.143
(0.125, 0, −0.25): −0.430 0.181
(0.125, 0, 0.25): −0.431 0.182
(0.125, 0.333, −0.25): −0.429 0.150
(0.125, 0.333, 0.25): −0.430 0.150
(0.375, −0.333, −0.25): −0.139
(0.375, −0.333, 0.25): −0.138
(0.375, 0, −0.25): −0.174
(0.375, 0, 0.25): −0.174
(0.375, 0.333, −0.25): −0.161
(0.375, 0.333, 0.25): −0.161
```

With Gaussians of 0.15 eV this mesh has n = 1.5518 states per eV and spin, and its pairs of different states have the weight P = 0.0728 per eV².

As an example of the elements, these are the sizes in meV of pattern 1's ΔH among the levels nearest the Fermi level at (0.125, −0.333, −0.25), which lie at −1.082, −0.710, −0.420, 0.142, 0.724 and 1.383 eV:

```
Group 1
   8.22    8.57    5.24    8.52    4.93    1.13
   8.57    3.98    2.13    1.20    3.49    3.11
   5.24    2.13    3.60    8.25    5.76    7.62
   8.52    1.20    8.25    2.76    6.93    9.57
   4.93    3.49    5.76    6.93   15.15   13.92
   1.13    3.11    7.62    9.57   13.92    4.22
Group 2
   9.90    2.91    4.11    7.33    4.36    3.10
   2.91    1.28    6.30   11.73    3.17    3.44
   4.11    6.30    9.96    5.99    7.30    4.30
   7.33   11.73    5.99    3.39    7.61   11.82
   4.36    3.17    7.30    7.61    3.20    0.91
   3.10    3.44    4.30   11.82    0.91   10.24
Group 3
   5.11    4.64    7.53    0.68    1.41    5.63
   4.64    0.94    9.67    4.14    5.27    8.72
   7.53    9.67   11.51    0.64    9.01    4.43
   0.68    4.14    0.64    0.00    3.83    8.23
   1.41    5.27    9.01    3.83    5.20    6.77
   5.63    8.72    4.43    8.23    6.77    7.30
Group 4
   0.55    1.18    4.81    4.40    3.95    1.76
   1.18    1.25    1.54    1.85    2.38    0.91
   4.81    1.54    0.25    2.93    1.81    1.58
   4.40    1.85    2.93    4.65    2.95    3.93
   3.95    2.38    1.81    2.95    6.10    1.77
   1.76    0.91    1.58    3.93    1.77    0.40
Group 5
  17.27    3.80    4.15    2.62    3.46    6.08
   3.80   14.69    3.37    1.12    3.83    5.08
   4.15    3.37   15.78    3.94    2.75    3.27
   2.62    1.12    3.94   23.35    4.25    7.03
   3.46    3.83    2.75    4.25   18.45    6.52
   6.08    5.08    3.27    7.03    6.52    5.49
```

Pattern 1. VASP's last line for each group, forward and then reversed:

```
   1 F= -.13626174E+04 E0= -.13626047E+04  d E =-.253698E-01
   1 F= -.13626145E+04 E0= -.13625986E+04  d E =-.317359E-01
   1 F= -.13626012E+04 E0= -.13625858E+04  d E =-.307479E-01
   1 F= -.13626090E+04 E0= -.13625959E+04  d E =-.261099E-01
   1 F= -.13626030E+04 E0= -.13625893E+04  d E =-.272912E-01
   1 F= -.13626011E+04 E0= -.13625865E+04  d E =-.292877E-01
   1 F= -.13626050E+04 E0= -.13625902E+04  d E =-.295900E-01
   1 F= -.13626061E+04 E0= -.13625926E+04  d E =-.270901E-01
   1 F= -.13625866E+04 E0= -.13625726E+04  d E =-.279262E-01
   1 F= -.13625853E+04 E0= -.13625709E+04  d E =-.286228E-01
```

| Group | A² (meV) | DFT's work (meV) | S (meV²/eV²) | D (meV²) | Mean square (meV²) | Its λ |
| --- | --- | --- | --- | --- | --- | --- |
| 1 | 0.3077 | 6.34 | 4.058 | 66.753 | 66.422 | 0.2097 |
| 2 | 0.8502 | 28.18 | 5.843 | 36.172 | 37.506 | 0.0707 |
| 3 | 0.7565 | 34.51 | 0.071 | 7.216 | 7.028 | 0.0159 |
| 4 | 0.4954 | 28.36 | 0.784 | 11.321 | 11.305 | 0.0382 |
| 5 | 1.5672 | 65.96 | 0.891 | 1.835 | 2.149 | 0.0023 |

Pattern 2. VASP's last line for each group, forward and then reversed:

```
   1 F= -.13626145E+04 E0= -.13625992E+04  d E =-.306038E-01
   1 F= -.13626192E+04 E0= -.13626060E+04  d E =-.262857E-01
   1 F= -.13626114E+04 E0= -.13625972E+04  d E =-.282233E-01
   1 F= -.13626114E+04 E0= -.13625972E+04  d E =-.283855E-01
   1 F= -.13626113E+04 E0= -.13625974E+04  d E =-.279340E-01
   1 F= -.13626073E+04 E0= -.13625929E+04  d E =-.286821E-01
   1 F= -.13626042E+04 E0= -.13625898E+04  d E =-.287283E-01
   1 F= -.13626054E+04 E0= -.13625915E+04  d E =-.278873E-01
   1 F= -.13625820E+04 E0= -.13625674E+04  d E =-.293003E-01
   1 F= -.13625838E+04 E0= -.13625702E+04  d E =-.273049E-01
```

| Group | A² (meV) | DFT's work (meV) | S (meV²/eV²) | D (meV²) | Mean square (meV²) | Its λ |
| --- | --- | --- | --- | --- | --- | --- |
| 1 | 0.2003 | 4.85 | 1.397 | 30.337 | 30.002 | 0.1455 |
| 2 | 0.4745 | 16.00 | 0.164 | 0.366 | 0.423 | 0.0014 |
| 3 | 0.4306 | 19.15 | 0.130 | 1.133 | 1.153 | 0.0046 |
| 4 | 0.5126 | 28.03 | 0.200 | 1.350 | 1.392 | 0.0045 |
| 5 | 1.6845 | 69.62 | 0.370 | 7.498 | 7.425 | 0.0074 |

Here N = 1 × 1.6737 = 1.6737 per eV, which is kept at every width. Pattern 3 wasn't run to its end, and isn't used. Averaged over the patterns:

| Group | r | Frequency times √r (THz) | λ at 0.05 eV | λ at 0.1 eV | λ at 0.15 eV | λ at 0.2 eV | λ at 0.3 eV |
| --- | --- | --- | --- | --- | --- | --- | --- |
| 1 | 1.723 | 0.97 | 0.1715 | 0.1789 | 0.1776 | 0.1677 | 0.1480 |
| 2 | 1.045 | 1.65 | 0.0343 | 0.0343 | 0.0361 | 0.0428 | 0.0610 |
| 3 | 0.979 | 3.06 | 0.0107 | 0.0100 | 0.0102 | 0.0116 | 0.0201 |
| 4 | 0.999 | 5.29 | 0.0183 | 0.0197 | 0.0214 | 0.0255 | 0.0282 |
| 5 | 0.993 | 9.39 | 0.0032 | 0.0040 | 0.0049 | 0.0075 | 0.0154 |
| Sum |  |  | 0.2379 | 0.2469 | 0.2502 | 0.2550 | 0.2727 |

### The coupling and the temperature

| Gaussians' width (eV) | States per eV and atom at the Fermi level | λ in 64 atoms, at a fixed density of states |
| --- | --- | --- |
| 0.05 | 0.0320 | 0.238 |
| 0.1 | 0.0523 | 0.247 |
| 0.15 | 0.0518 | 0.250 |
| 0.2 | 0.0495 | 0.255 |
| 0.3 | 0.0500 | 0.273 |

The main supercell's patterns give 0.337 and 0.163 at 0.15 eV, and their mean is λ = 0.250. Each group's standard deviation over the patterns, as a share of its mean, is 0.26, 1.36, 0.78, 1.11 and 0.74. Times its part of λ and over √2, these give 0.0321, 0.0346, 0.0057, 0.0168 and 0.0026, which in quadrature are the sampling error. The other errors are the average's largest change over the widths at which its mesh keeps half its density of states, and the density of states' error, given above:

| Sampling | Difference from the smaller cell, its sampling included | Gaussians' width in the average | In the density of states | In quadrature |
| --- | --- | --- | --- | --- |
| 0.051 | not tested | 0.023 | 0.026 | 0.061 |

At 47.99 K for each THz the groups' frequencies are 46, 79, 147, 254 and 451 K. Weighted by their parts of λ, their logarithmic mean is ω_log = 63 K and their root mean square is ω₂ = 113 K.

Allen and Dynes's formula is Tc = f₁ f₂ (ω_log/1.2) exp[−1.04 (1 + λ)/(λ − μ* (1 + 0.62 λ))], with f₁ = [1 + (λ/(2.46 (1 + 3.8 μ*)))^(3/2)]^(1/3) and f₂ = 1 + (ω₂/ω_log − 1) λ²/(λ² + (1.82 (1 + 6.3 μ*) ω₂/ω_log)²). It is zero where the denominator isn't positive. For μ* = 0.1 the denominator is 0.135, f₁ = 1.007 and f₂ = 1.002. In K, at λ and at the two ends of its bar:

| Coulomb repulsion μ*, a setting | At λ = 0.25 | At λ = 0.19 | At λ = 0.31 |
| --- | --- | --- | --- |
| 0 | 0.30 | 0.08 | 0.68 |
| 0.1 | under 0.01 | under 0.01 | 0.04 |
| 0.13 | under 0.01 | under 0.01 | under 0.01 |
| 0.16 | under 0.01 | under 0.01 | under 0.01 |

The electrons' heat capacity is γT, with γ = (π²k²/3) × 0.0523 per eV and atom × (1 + λ) = 0.154 mJ/K² for a mole of atoms.

The density's relative error, 0.103, moves both factors, and λ's other errors come to 0.055, so γ's bar is 0.123 × √(0.055² + [0.103 × (1 + 2λ)]²) = 0.020 mJ/K².

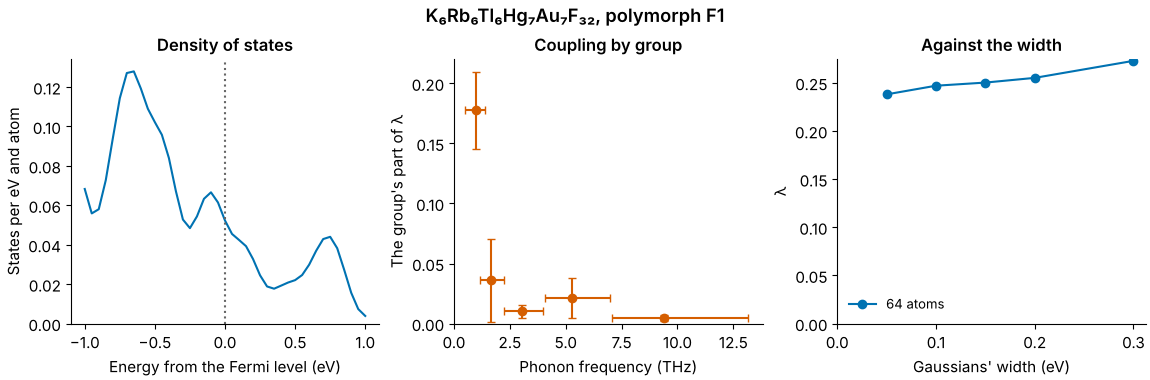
The density of states of both spins, with Gaussians of 0.1 eV (left). Each group of phonons' part of the coupling λ in the main supercell, with its range of frequencies and its sampling error (middle). The whole of λ against the width of the Gaussians that stand for the Fermi surface, at a fixed density of states (right).

### Limits

The carriers' calculation finds plasma energies of 0.00, 0.10 and 0.93 eV, so the Fermi surface is nearly flat sheets, which nest. Such a metal's coupling can drive a distortion in place of pairing, its λ need not converge as the Gaussians narrow, and the isotropic theory doesn't hold for it.

As the carriers' calculation says, the cell has an odd number of electrons, so without spin polarisation it must come out as a metal. A doubled cell or magnetic order may open a gap, and a supercell of an odd number of cells holds no doubling.

The carriers' calculation finds the bands at the Fermi level so narrow that repulsion or a distortion may localise their electrons.

So λ, the mean phonon, the Sommerfeld coefficient and the temperatures are all formal, for an undistorted metal without moments.

The supercell is the primitive cell, so only the phonons at Γ are sampled, and no acoustic ones. No bar covers that, and it may be the largest error.

A supercell of 128 atoms wasn't run, so λ's change with the cell's size is untested.

The Coulomb repulsion μ* wasn't calculated, so the temperature is given for several settings, and always with the same mean phonon.

Every mode takes its group's mean correction to the stiffness, though the coupling itself softens the modes that couple most. Using the mean therefore tends to underestimate λ, which no bar covers.

The theory is isotropic and harmonic. Spin polarisation, spin fluctuations and spin–orbit coupling are left out, and no bar covers those or the functional's error.

Relaxed in PET-MAD the atoms moved by up to 0.14 Å, so its curvatures were taken at DFT's positions.

### Wall time and hardware

Phonons by finite displacements in PET-MAD, supercells of 128 and 64 atoms: 220 s of wall time on 16 virtual x86-64 CPUs (AMD EPYC), loading included
VASP, r²SCAN+rVV10, 64 atoms on 53 wave vectors: 14782 s of wall time on 60 virtual x86-64 CPUs
VASP, r²SCAN+rVV10, displaced supercell of 64 atoms on 12 wave vectors: a median of 2594 s of wall time each over 20 runs, on 60 virtual x86-64 CPUs
